# Powder patterns and thermal motion: CsZnCuF4, polymorph S1

DFT here is VASP in r²SCAN+rVV10.

The nominal charges in CsZnCuF4 are Cs +1, Zn +2, Cu +1 and F -1.

The phonons here are calculated in the learned interatomic potential that was used for the structure search.

A powder pattern is how a laboratory would recognise the phase. The lines' places follow from the cell by Bragg's law, λ = 2d sin θ, and their strengths from the structure factor F = Σ f·exp(−2π² g·U·g)·exp(2πi g·r), summed over the atoms. Here g is the reciprocal vector of length 1/d, r an atom's place, U its tensor of mean square displacements, and f its scattering strength. For X-rays f starts at the atomic number and falls with sin θ/λ, and for neutrons it's a fixed length, which doesn't grow with the atomic number. Both come from standard tables for neutral, natural atoms. The wavelength is set to λ = 1.5406 Å (copper Kα₁) throughout.

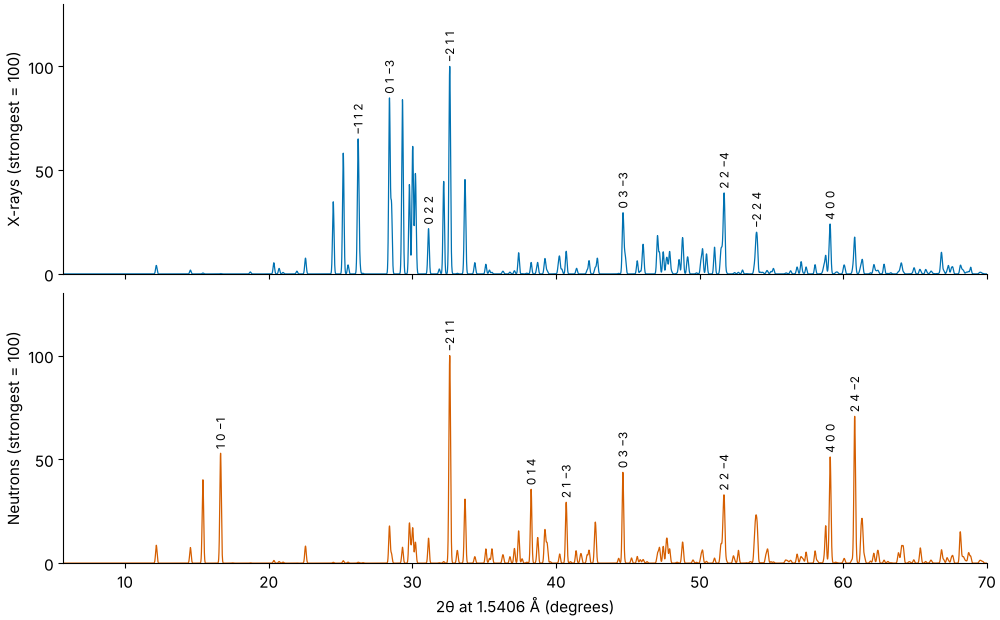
The calculated powder pattern of S1, for X-rays (top) and neutrons (bottom). Lines are given a full width of 0.12°, and some strong peaks are labelled, in the conventional cell of S1, by the reflection that adds the most at their top.

## Polymorph S1

DFT's static cell, in P-1, has a = 6.188, b = 7.244 and c = 10.071 Å, with α = 93.8°, β = 90.1° and γ = 90.1°. The thermal strain comes from the learned potential's phonons in twelve strained cells. To first order it is the elastic compliance times Σ E·γ/V, where E is a mode's energy with its zero-point part, γ its Grüneisen tensor and V the volume. At 300 K that gives 0.96%, 0.45% and 0.90% along a, b and c. The cell then has a = 6.248, b = 7.275 and c = 10.161 Å, with α = 93.5°, β = 90.1° and γ = 90.1°, which is 2.3% larger in volume. The fractional coordinates are left as DFT's.

### Thermal motion

An atom of mass m has U = Σ E·e·e*/(m·ω²), averaged over the mesh's wave vectors and summed over the branches, where E is a mode's energy with its zero-point part and e the atom's part of its eigenvector. These come from the learned potential's harmonic phonons, on a mesh of 10×8×6. A finite mesh misses a little of the longest waves' motion. At 300 K the distinct sites have the following, in Å², with B = 8π²U for the mean.

| Element and Wyckoff letter | x | y | z | Least U | Middle | Greatest | Mean U | B |
| --- | --- | --- | --- | --- | --- | --- | --- | --- |
| F i | 0.7486 | 0.9380 | 0.6407 | 0.0124 | 0.0163 | 0.0269 | 0.0185 | 1.46 |
| F i | 0.5197 | 0.2889 | 0.5882 | 0.0105 | 0.0230 | 0.0476 | 0.0270 | 2.14 |
| F i | 0.7517 | 0.4878 | 0.7926 | 0.0106 | 0.0248 | 0.0476 | 0.0277 | 2.18 |
| F i | 0.9846 | 0.1557 | 0.8425 | 0.0101 | 0.0161 | 0.0263 | 0.0175 | 1.38 |
| F i | 0.4843 | 0.8435 | 0.1569 | 0.0101 | 0.0161 | 0.0263 | 0.0175 | 1.38 |
| F i | 0.7504 | 0.1408 | 0.0879 | 0.0118 | 0.0156 | 0.0180 | 0.0151 | 1.20 |
| F i | 0.9770 | 0.2877 | 0.5865 | 0.0104 | 0.0231 | 0.0476 | 0.0270 | 2.14 |
| F i | 0.2504 | 0.1638 | 0.0762 | 0.0119 | 0.0157 | 0.0174 | 0.0150 | 1.18 |
| Cu h | 0.5000 | 0.5000 | 0.5000 | 0.0100 | 0.0269 | 0.0370 | 0.0246 | 1.94 |
| Cu g | 0.0000 | 0.5000 | 0.5000 | 0.0100 | 0.0269 | 0.0370 | 0.0246 | 1.94 |
| Cu i | 0.7499 | 0.7072 | 0.7097 | 0.0113 | 0.0183 | 0.0223 | 0.0173 | 1.37 |
| Zn d | 0.5000 | 0.0000 | 0.0000 | 0.0090 | 0.0115 | 0.0122 | 0.0109 | 0.86 |
| Zn a | 0.0000 | 0.0000 | 0.0000 | 0.0090 | 0.0114 | 0.0122 | 0.0109 | 0.86 |
| Zn i | 0.2503 | 0.7852 | 0.2766 | 0.0081 | 0.0138 | 0.0139 | 0.0119 | 0.94 |
| Cs i | 0.7505 | 0.0454 | 0.3641 | 0.0134 | 0.0167 | 0.0191 | 0.0164 | 1.30 |
| Cs i | 0.2499 | 0.4734 | 0.8788 | 0.0126 | 0.0277 | 0.0552 | 0.0319 | 2.52 |

| T (K) | Mean U of F | Mean U of Cu | Mean U of Zn | Mean U of Cs |
| --- | --- | --- | --- | --- |
| 0 | 0.0047 | 0.0031 | 0.0019 | 0.0024 |
| 100 | 0.0084 | 0.0075 | 0.0043 | 0.0083 |
| 200 | 0.0143 | 0.0141 | 0.0078 | 0.0162 |
| 300 | 0.0207 | 0.0210 | 0.0114 | 0.0241 |
| 400 | 0.0272 | 0.0278 | 0.0151 | 0.0321 |
| 600 | 0.0403 | 0.0416 | 0.0225 | 0.0481 |
| 900 | 0.0602 | 0.0623 | 0.0336 | 0.0721 |

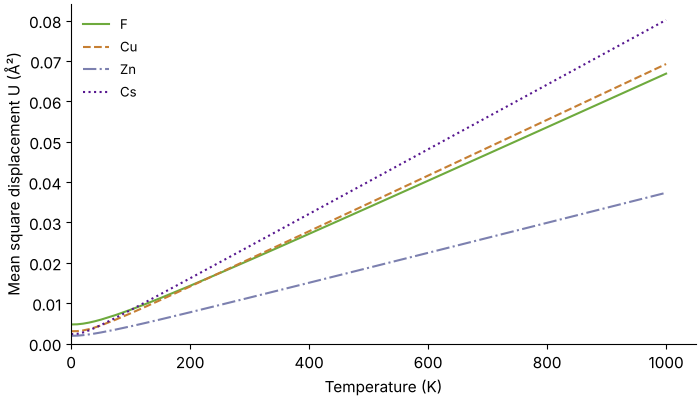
The harmonic mean square displacement along one direction in S1, averaged over directions and over each element's atoms. What remains at 0 K is zero-point motion.

### The strongest X-ray line, worked through

For 0 1 −3, d = 3.1390 Å, so 2θ = 28.41° and sin θ/λ = 0.1593 per Å. Each element's sum is over its atoms in the calculated cell of 28, and holds their phases and thermal factors.

| Element | f (electrons) | Sum, real part | Imaginary part |
| --- | --- | --- | --- |
| F | 7.41 | 0.048 | 0.000 |
| Cu | 25.02 | 0.233 | 0.000 |
| Zn | 25.77 | 3.850 | 0.000 |
| Cs | 46.66 | 2.805 | 0.000 |

Adding f times each sum gives |F| = 236.3 electrons. The line's strength is |F|² times the number of equivalent reflections, 2, times the Lorentz and polarisation factor (1 + cos²2θ)/(sin²θ·cos θ) = 30.4. Neutrons have the same form without the factor 1 + cos²2θ.

### Lines

From 2θ = 3.1° to 70°, 274 distinct reflections reach 1% of the strongest for X-rays or for neutrons. These are the 150 strongest. Reflections that overlap are listed apart.

| h k l | d (Å) | 2θ (°) | Equivalents | X-ray F (electrons) | X-ray strength (strongest = 100) | Neutron F (fm) | Neutron strength (strongest = 100) |
| --- | --- | --- | --- | --- | --- | --- | --- |
| 0 1 0 | 7.2619 | 12.18 | 2 | 26.3 | 7.1 | 13.3 | 15.8 |
| 0 1 −1 | 6.0824 | 14.55 | 2 | 21.2 | 3.2 | 14.9 | 13.8 |
| 0 1 1 | 5.7413 | 15.42 | 2 | 11.2 | 0.8 | 36.4 | 73.8 |
| 1 0 −1 | 5.3225 | 16.64 | 2 | 5.5 | 0.2 | 32.1 | 49.6 |
| 1 0 1 | 5.3166 | 16.66 | 2 | 5.3 | 0.2 | 32.1 | 49.4 |
| 1 −1 1 | 4.3584 | 20.36 | 2 | 36.0 | 4.7 | 6.1 | 1.2 |
| 1 1 −1 | 4.3580 | 20.36 | 2 | 36.1 | 4.7 | 6.0 | 1.2 |
| 0 1 −2 | 4.2820 | 20.73 | 2 | 36.5 | 4.6 | 6.8 | 1.4 |
| 1 0 −2 | 3.9398 | 22.55 | 2 | 48.5 | 6.8 | 17.1 | 7.8 |
| 1 0 2 | 3.9350 | 22.58 | 2 | 48.7 | 6.9 | 17.2 | 7.9 |
| 0 2 0 | 3.6309 | 24.50 | 2 | 157.1 | 60.5 | 5.7 | 0.7 |
| 1 1 −2 | 3.5328 | 25.19 | 2 | 148.4 | 50.9 | 7.1 | 1.1 |
| 1 −1 2 | 3.5313 | 25.20 | 2 | 148.5 | 50.9 | 7.1 | 1.1 |
| 0 2 −1 | 3.4865 | 25.53 | 2 | 58.0 | 7.6 | 6.6 | 0.9 |
| −1 1 2 | 3.3971 | 26.21 | 2 | 168.6 | 60.4 | 4.6 | 0.4 |
| 1 1 2 | 3.3923 | 26.25 | 2 | 168.2 | 60.0 | 4.5 | 0.4 |
| 0 0 3 | 3.3808 | 26.34 | 2 | 58.6 | 7.2 | 3.2 | 0.2 |
| 1 −2 0 | 3.1407 | 28.40 | 2 | 114.8 | 23.6 | 14.0 | 3.3 |
| 0 1 −3 | 3.1390 | 28.41 | 2 | 236.3 | 100.0 | 39.1 | 26.1 |
| 1 2 0 | 3.1380 | 28.42 | 2 | 115.9 | 24.0 | 14.3 | 3.5 |
| 2 0 0 | 3.1239 | 28.55 | 2 | 180.0 | 57.4 | 21.8 | 8.1 |
| 1 −2 1 | 3.0452 | 29.30 | 2 | 193.8 | 63.0 | 19.6 | 6.2 |
| 1 2 −1 | 3.0439 | 29.32 | 2 | 193.7 | 62.8 | 19.5 | 6.1 |
| 0 2 −2 | 3.0412 | 29.34 | 2 | 123.3 | 25.4 | 11.9 | 2.3 |
| 0 1 3 | 2.9959 | 29.80 | 2 | 215.2 | 74.9 | 46.9 | 34.2 |
| 2 0 −1 | 2.9865 | 29.89 | 2 | 7.5 | 0.1 | 18.8 | 5.5 |
| 2 0 1 | 2.9844 | 29.92 | 2 | 6.5 | 0.1 | 18.9 | 5.5 |
| 1 0 −3 | 2.9749 | 30.01 | 2 | 188.3 | 56.5 | 32.9 | 16.7 |
| 1 0 3 | 2.9718 | 30.05 | 2 | 187.1 | 55.6 | 31.9 | 15.6 |
| −1 2 1 | 2.9569 | 30.20 | 2 | 168.0 | 44.4 | 25.0 | 9.5 |
| 1 2 1 | 2.9537 | 30.23 | 2 | 168.5 | 44.5 | 25.8 | 10.1 |
| 0 2 2 | 2.8706 | 31.13 | 2 | 160.4 | 37.9 | 38.0 | 20.7 |
| 2 −1 1 | 2.7789 | 32.19 | 2 | 169.6 | 39.4 | 7.9 | 0.8 |
| 2 1 −1 | 2.7787 | 32.19 | 2 | 166.8 | 38.1 | 6.2 | 0.5 |
| −2 1 1 | 2.7457 | 32.59 | 2 | 266.2 | 94.5 | 87.1 | 99.8 |
| 2 1 1 | 2.7423 | 32.63 | 2 | 266.7 | 94.6 | 87.2 | 100.0 |
| −1 1 3 | 2.7030 | 33.12 | 2 | 15.1 | 0.3 | 21.8 | 6.1 |
| 1 1 3 | 2.6998 | 33.16 | 2 | 14.7 | 0.3 | 21.9 | 6.1 |
| 2 0 −2 | 2.6612 | 33.65 | 2 | 185.2 | 42.7 | 49.5 | 30.3 |
| 2 0 2 | 2.6583 | 33.69 | 2 | 184.5 | 42.2 | 49.6 | 30.5 |
| −1 2 2 | 2.6099 | 34.33 | 2 | 64.9 | 5.0 | 15.5 | 2.9 |
| 1 2 2 | 2.6070 | 34.37 | 2 | 66.2 | 5.2 | 16.6 | 3.3 |
| 0 2 −3 | 2.5531 | 35.12 | 2 | 84.5 | 8.1 | 33.1 | 12.6 |
| 2 1 −2 | 2.5242 | 35.54 | 2 | 26.1 | 0.8 | 23.5 | 6.2 |
| 2 −1 2 | 2.5231 | 35.55 | 2 | 24.1 | 0.6 | 24.3 | 6.6 |
| −2 1 2 | 2.4740 | 36.28 | 2 | 35.4 | 1.3 | 20.2 | 4.4 |
| 2 1 2 | 2.4703 | 36.34 | 2 | 35.8 | 1.4 | 20.0 | 4.3 |
| 0 1 −4 | 2.4406 | 36.80 | 2 | 38.4 | 1.5 | 23.3 | 5.7 |
| 0 3 0 | 2.4206 | 37.11 | 2 | 51.8 | 2.7 | 35.4 | 13.0 |
| 0 2 3 | 2.4024 | 37.40 | 2 | 134.2 | 17.8 | 52.9 | 28.6 |
| 0 1 4 | 2.3497 | 38.27 | 2 | 94.1 | 8.3 | 80.9 | 64.2 |
| 0 3 1 | 2.3228 | 38.74 | 2 | 93.3 | 8.0 | 47.0 | 21.2 |
| 2 0 −3 | 2.2958 | 39.21 | 2 | 90.6 | 7.3 | 42.0 | 16.5 |
| 2 0 3 | 2.2930 | 39.26 | 2 | 90.4 | 7.2 | 42.0 | 16.5 |
| −2 2 1 | 2.2875 | 39.36 | 2 | 42.1 | 1.6 | 32.6 | 9.9 |
| 2 2 1 | 2.2845 | 39.41 | 2 | 42.5 | 1.6 | 32.8 | 10.0 |
| 1 2 3 | 2.2412 | 40.21 | 2 | 71.4 | 4.3 | 3.5 | 0.1 |
| 0 3 −2 | 2.2382 | 40.26 | 2 | 116.4 | 11.4 | 30.0 | 8.0 |
| 2 1 −3 | 2.2150 | 40.70 | 2 | 110.5 | 10.0 | 56.8 | 28.3 |
| 2 −1 3 | 2.2134 | 40.73 | 2 | 110.1 | 9.9 | 56.6 | 28.1 |
| 2 −2 2 | 2.1792 | 41.40 | 2 | 8.9 | 0.1 | 25.5 | 5.5 |
| 2 2 −2 | 2.1790 | 41.40 | 2 | 7.0 | 0.0 | 24.3 | 5.0 |
| −2 1 3 | 2.1639 | 41.71 | 2 | 3.8 | 0.0 | 24.9 | 5.2 |
| 2 1 3 | 2.1606 | 41.77 | 2 | 4.6 | 0.0 | 25.2 | 5.3 |
| 0 2 −4 | 2.1410 | 42.17 | 2 | 63.9 | 3.1 | 29.3 | 7.1 |
| 0 3 2 | 2.1346 | 42.31 | 2 | 121.4 | 11.1 | 37.1 | 11.3 |
| −2 2 2 | 2.1153 | 42.71 | 2 | 68.3 | 3.4 | 53.5 | 23.0 |
| 2 2 2 | 2.1122 | 42.78 | 2 | 66.6 | 3.2 | 52.2 | 21.9 |
| 1 −3 2 | 2.1073 | 42.88 | 2 | 94.4 | 6.5 | 2.5 | 0.1 |
| 1 3 −2 | 2.1068 | 42.89 | 2 | 94.2 | 6.5 | 2.4 | 0.0 |
| 0 3 −3 | 2.0275 | 44.66 | 2 | 232.2 | 35.8 | 99.9 | 74.4 |
| 1 2 −4 | 2.0257 | 44.70 | 2 | 117.2 | 9.1 | 24.1 | 4.3 |
| 1 −2 4 | 2.0251 | 44.71 | 2 | 116.6 | 9.0 | 23.7 | 4.2 |
| 0 2 4 | 2.0219 | 44.79 | 2 | 86.4 | 4.9 | 8.4 | 0.5 |
| −1 3 2 | 2.0208 | 44.81 | 2 | 96.8 | 6.2 | 1.5 | 0.0 |
| 1 3 2 | 2.0191 | 44.85 | 2 | 95.9 | 6.1 | 0.9 | 0.0 |
| 0 1 −5 | 1.9853 | 45.66 | 2 | 132.0 | 11.0 | 28.7 | 5.9 |
| 2 0 −4 | 1.9699 | 46.04 | 2 | 151.2 | 14.2 | 15.4 | 1.7 |
| 2 0 4 | 1.9675 | 46.10 | 2 | 153.1 | 14.5 | 16.9 | 2.0 |
| 1 0 −5 | 1.9300 | 47.05 | 2 | 140.2 | 11.6 | 20.9 | 3.0 |
| 1 0 5 | 1.9286 | 47.08 | 2 | 139.7 | 11.5 | 20.8 | 2.9 |
| 1 −3 3 | 1.9285 | 47.08 | 2 | 92.2 | 5.0 | 11.5 | 0.9 |
| 1 3 −3 | 1.9284 | 47.09 | 2 | 92.6 | 5.1 | 11.4 | 0.9 |
| −1 2 4 | 1.9245 | 47.19 | 2 | 48.1 | 1.4 | 27.3 | 5.0 |
| 0 1 5 | 1.9236 | 47.21 | 2 | 154.3 | 14.0 | 7.7 | 0.4 |
| 1 2 4 | 1.9228 | 47.23 | 2 | 47.0 | 1.3 | 26.5 | 4.8 |
| 0 3 3 | 1.9138 | 47.47 | 2 | 172.6 | 17.2 | 43.2 | 12.5 |
| −2 2 3 | 1.9058 | 47.68 | 2 | 125.6 | 9.0 | 46.1 | 14.2 |
| 2 2 3 | 1.9030 | 47.76 | 2 | 127.8 | 9.3 | 47.6 | 15.0 |
| 2 −3 1 | 1.8976 | 47.90 | 2 | 132.2 | 9.9 | 31.6 | 6.6 |
| 2 3 −1 | 1.8963 | 47.93 | 2 | 131.8 | 9.8 | 31.9 | 6.7 |
| 3 1 −2 | 1.8732 | 48.56 | 2 | 105.8 | 6.2 | 1.5 | 0.0 |
| 3 −1 2 | 1.8725 | 48.58 | 2 | 105.0 | 6.1 | 2.7 | 0.0 |
| −2 3 1 | 1.8651 | 48.79 | 2 | 183.3 | 18.3 | 41.6 | 11.1 |
| 2 3 1 | 1.8629 | 48.85 | 2 | 183.6 | 18.3 | 42.2 | 11.4 |
| −3 1 2 | 1.8526 | 49.14 | 2 | 128.7 | 8.9 | 2.0 | 0.0 |
| 3 1 2 | 1.8503 | 49.20 | 2 | 128.3 | 8.8 | 2.0 | 0.0 |
| 2 −3 2 | 1.8197 | 50.09 | 2 | 102.0 | 5.3 | 16.2 | 1.6 |
| 2 3 −2 | 1.8191 | 50.11 | 2 | 101.8 | 5.3 | 15.6 | 1.5 |
| 0 4 0 | 1.8155 | 50.21 | 2 | 199.2 | 20.2 | 41.5 | 10.5 |
| 0 4 −1 | 1.8063 | 50.49 | 2 | 139.8 | 9.8 | 8.2 | 0.4 |
| 3 −2 1 | 1.7883 | 51.03 | 2 | 153.8 | 11.6 | 20.1 | 2.4 |
| 3 2 −1 | 1.7875 | 51.05 | 2 | 153.0 | 11.5 | 19.3 | 2.2 |
| 3 0 −3 | 1.7742 | 51.47 | 2 | 156.0 | 11.7 | 41.4 | 10.1 |
| 3 0 3 | 1.7722 | 51.53 | 2 | 156.2 | 11.7 | 41.1 | 9.9 |
| −3 2 1 | 1.7704 | 51.58 | 2 | 119.9 | 6.9 | 10.5 | 0.6 |
| 0 4 1 | 1.7685 | 51.64 | 2 | 156.6 | 11.7 | 69.5 | 28.2 |
| 3 2 1 | 1.7683 | 51.65 | 2 | 118.6 | 6.7 | 10.5 | 0.6 |
| 2 2 −4 | 1.7664 | 51.71 | 2 | 254.6 | 30.9 | 65.2 | 24.7 |
| 2 −2 4 | 1.7656 | 51.73 | 2 | 254.9 | 30.9 | 65.2 | 24.7 |
| 2 0 −5 | 1.7022 | 53.81 | 2 | 105.8 | 4.9 | 46.9 | 12.0 |
| 2 0 5 | 1.7003 | 53.88 | 2 | 104.3 | 4.7 | 45.9 | 11.5 |
| −2 2 4 | 1.6986 | 53.94 | 2 | 234.5 | 23.8 | 70.4 | 26.9 |
| 2 2 4 | 1.6962 | 54.02 | 2 | 233.2 | 23.5 | 69.8 | 26.4 |
| 2 1 −5 | 1.6763 | 54.71 | 2 | 43.8 | 0.8 | 36.1 | 6.9 |
| 2 −1 5 | 1.6748 | 54.76 | 2 | 42.4 | 0.8 | 35.4 | 6.6 |
| 1 4 2 | 1.6192 | 56.81 | 2 | 91.1 | 3.2 | 29.9 | 4.5 |
| 1 1 −6 | 1.6128 | 57.06 | 2 | 117.3 | 5.2 | 19.3 | 1.8 |
| 1 −1 6 | 1.6120 | 57.09 | 2 | 118.0 | 5.3 | 20.0 | 2.0 |
| 0 3 −5 | 1.6036 | 57.42 | 2 | 124.4 | 5.8 | 44.6 | 9.8 |
| 1 −4 3 | 1.5879 | 58.04 | 2 | 103.2 | 3.9 | 33.3 | 5.4 |
| 1 4 −3 | 1.5877 | 58.05 | 2 | 103.0 | 3.9 | 33.4 | 5.4 |
| 0 2 −6 | 1.5695 | 58.79 | 2 | 184.3 | 12.1 | 81.9 | 31.8 |
| 2 −4 1 | 1.5642 | 59.00 | 2 | 140.6 | 7.0 | 39.8 | 7.5 |
| 2 4 −1 | 1.5632 | 59.05 | 2 | 141.6 | 7.1 | 40.1 | 7.6 |
| 4 0 0 | 1.5619 | 59.10 | 2 | 316.7 | 35.3 | 133.8 | 84.1 |
| 0 4 3 | 1.5603 | 59.17 | 2 | 29.6 | 0.3 | 39.7 | 7.4 |
| −2 4 1 | 1.5398 | 60.04 | 2 | 118.2 | 4.7 | 24.4 | 2.7 |
| 2 4 1 | 1.5382 | 60.10 | 2 | 117.1 | 4.6 | 23.1 | 2.4 |
| 2 −4 2 | 1.5226 | 60.78 | 2 | 203.8 | 13.7 | 116.7 | 61.3 |
| 2 4 −2 | 1.5219 | 60.81 | 2 | 203.8 | 13.7 | 116.8 | 61.4 |
| 0 4 −4 | 1.5206 | 60.87 | 2 | 95.4 | 3.0 | 49.6 | 11.1 |
| −2 2 5 | 1.5122 | 61.25 | 2 | 122.2 | 4.8 | 74.2 | 24.6 |
| 2 2 5 | 1.5102 | 61.34 | 2 | 122.6 | 4.9 | 74.4 | 24.6 |
| 0 3 5 | 1.5101 | 61.34 | 2 | 137.3 | 6.1 | 39.4 | 6.9 |
| 2 0 −6 | 1.4875 | 62.38 | 2 | 79.1 | 2.0 | 41.1 | 7.3 |
| 2 0 6 | 1.4859 | 62.45 | 2 | 79.2 | 2.0 | 41.1 | 7.3 |
| −1 2 6 | 1.4572 | 63.83 | 2 | 57.2 | 1.0 | 35.6 | 5.3 |
| 1 2 6 | 1.4562 | 63.87 | 2 | 56.3 | 0.9 | 34.4 | 5.0 |
| 0 5 0 | 1.4524 | 64.06 | 2 | 49.8 | 0.7 | 37.1 | 5.8 |
| −3 2 4 | 1.4518 | 64.09 | 2 | 44.6 | 0.6 | 35.5 | 5.2 |
| 0 5 −1 | 1.4502 | 64.17 | 2 | 55.0 | 0.9 | 44.4 | 8.2 |
| 3 2 4 | 1.4496 | 64.20 | 2 | 44.9 | 0.6 | 37.2 | 5.7 |
| 2 3 −5 | 1.4268 | 65.35 | 2 | 45.9 | 0.6 | 36.9 | 5.5 |
| 2 −3 5 | 1.4264 | 65.37 | 2 | 45.2 | 0.6 | 36.8 | 5.5 |
| 4 1 −3 | 1.3988 | 66.83 | 2 | 152.8 | 6.3 | 36.3 | 5.2 |
| 4 −1 3 | 1.3980 | 66.87 | 2 | 152.7 | 6.3 | 36.7 | 5.3 |
| 0 2 −7 | 1.3749 | 68.15 | 2 | 132.4 | 4.5 | 82.0 | 25.7 |
| 3 −4 1 | 1.3650 | 68.71 | 2 | 9.1 | 0.0 | 35.4 | 4.8 |
| 3 4 −1 | 1.3640 | 68.77 | 2 | 9.3 | 0.0 | 35.3 | 4.7 |

## Limits

As a test, six supercells were drawn from the harmonic phonons' own distribution of displacements, with zero-point motion. This is the rms force that the harmonic constants miss in them, as a share of the whole, at the first of 100, 300 and 600 K where it passes 40%. The test's supercell is smaller than the phonons', and has harmonic constants of its own. A large share need not shift an element's mean frequency much.

| T (K) | All atoms of S1 | F | Cu | Zn | Cs |
| --- | --- | --- | --- | --- | --- |
| 300 | 34% | 35% | 30% | 35% | 43% |
| 600 | 50% | 52% | 45% | 46% | 62% |

Texture, absorption, anomalous scattering and diffuse scattering are left out. In S1 50% of the rms force at 600 K isn't harmonic, so its values at that temperature and above are rough. For Cs in S1 43% of the rms force isn't harmonic at 300 K, so that element's motion is rough from there. No separate long-range electric term is added to the phonons, so the splitting of longitudinal from transverse optical modes is missing at Γ and rough near it.
